# Compression and biaxial strain: Li18ScAlCrGa2FeP12, polymorph F1

The nominal charges in Li18ScAlCrGa2FeP12 are Li +1, Sc +3, Al +3, Cr +3, Ga +3, Fe +3 and P -3.

## Compression and biaxial strain of Li18ScAlCrGa2FeP12, polymorph F1

The elastic constants hold for small strains. These calculations go further, to see how the crystal stiffens under pressure, which of its bonds give way, and what it would cost to hold it to a substrate. They also follow its gap.

The values are for this polymorph's structure F1-1.

### The set-up

The settings and the unstrained structure are those of the elastic constants: VASP with plane waves up to 600 eV and r²SCAN+rVV10 with a Hubbard U of 2 eV on Cr's d shell (fitted to HSE06's moment) and 2.2 eV on Fe's d shell (fitted to HSE06's moment), in a cell of 36 atoms with a 4×2×2 k-mesh. There is no spin–orbit coupling. The spins were started parallel, and some ended opposed. Normal stresses first have the finite basis's offset taken off, which the strained cells put at 0.396 GPa, with tension positive, times the unstrained volume over the cell's own. The unstrained cell keeps a stress of 0.002 0.001 0.006 0.000 -0.001 0.000 GPa, with tension positive and in the order xx, yy, zz, yz, xz, xy. All pressures, stresses and energies here are counted from the unstrained cell's. A gap is the least over the k-mesh and the two k-points at which an earlier k-mesh had its band edges, so an edge that moved elsewhere, or to another k-point that was equivalent before the strain, would be missed. That earlier run had no U, so the true gap may be smaller even at rest. The k-points are in the calculated cell's reciprocal vectors. A relaxation starts from a guess in the open learned potential PET-OMat, as far as that stays near the start, and DFT takes it to forces under 10 meV/Å, or 20 after eight points. One that doesn't get there may end by repeating its best geometry. For each point the listings have VASP's last cycle, its energy in eV and its stress, and then the largest force. The stress is in kbar, in the order xx, yy, zz, xy, yz, zx, and is positive in compression, so a tenth of the mean of the first three is a pressure in GPa. The unstrained cell's last point was:

```
DAV:  14    -0.278340581905E+03   -0.83674E-10   -0.21158E-08  2736   0.271E-03
   1 F= -.27834058E+03 E0= -.27834058E+03  d E =-.141152E-11  mag=     2.0000
  in kB      -3.97194    -3.96348    -4.01682     0.00000    -0.00000     0.01059
```

The levels, in eV, are:

```
on the mesh  k = 0.5000 0.5000 0.0000  spin 2  highest filled 3.2184  lowest empty 4.1259
on the mesh  k = 0.5000 0.5000 0.5000  spin 2  highest filled 3.1433  lowest empty 4.0337
at an edge   k = 0.0000 0.0000 0.0000  spin 1  highest filled 2.9613  lowest empty 5.2089
at an edge   k = 0.0000 -0.3333 0.3333  spin 1  highest filled 2.8446  lowest empty 5.1069
at an edge   k = 0.0000 0.0000 0.0000  spin 2  highest filled 2.9534  lowest empty 4.1962
at an edge   k = 0.0000 -0.3333 0.3333  spin 2  highest filled 2.8930  lowest empty 4.1542
```

The gap is 4.0337 − 3.2184 = 0.8153 eV.

### Under pressure

At each pressure the cell and the atoms relax to the least enthalpy, E + PV. The cell keeps its atoms and whatever symmetry it has, so a transition that needs a larger or less symmetric one would not show. Space groups are those found within 0.01 Å.

At a target of 1.00 GPa the points were:

```
point 1
DAV:  30    -0.278295827054E+03    0.11198E-05   -0.74924E-06  5560   0.195E-02
   1 F= -.27829583E+03 E0= -.27829583E+03  d E =-.211781E-41  mag=     1.9999
  in kB       7.16339     6.96902     7.14794     0.00000     0.00000    -0.08982
  largest force 81.4 meV/Å
point 2
DAV:  11    -0.278304845544E+03    0.25899E-06   -0.12401E-06  4288   0.162E-02
   1 F= -.27830485E+03 E0= -.27830485E+03  d E =-.313662E-32  mag=     2.0000
  in kB       5.48580     5.56440     5.18749     0.00000     0.00000     0.19582
  largest force 74.5 meV/Å
point 3
DAV:   7    -0.278304430834E+03    0.89420E-06   -0.37465E-06  4816   0.228E-02
   1 F= -.27830443E+03 E0= -.27830443E+03  d E =-.359874E-27  mag=     2.0000
  in kB       6.05958     6.06389     6.05037     0.00000     0.00000    -0.00664
  largest force 3.6 meV/Å
```

The last point's cell, positions and forces are:

```
  volume of cell :      586.35
      direct lattice vectors                 reciprocal lattice vectors
    -2.574739464 -0.000000000  5.198113324     0.000839660 -0.000000000  0.192793393
     6.467123180 -8.739901417 -0.028165820     0.077481275 -0.057208883  0.038378174
     6.467123180  8.739901417 -0.028165820     0.077481275  0.057208883  0.038378174

 POSITION                                       TOTAL-FORCE (eV/Angst)
 -----------------------------------------------------------------------------------
      5.17975      1.94293      2.57089        -0.000000     -0.000683     -0.000000
      6.46712      1.92953     -0.02817         0.000000      0.001352      0.000000
      1.22776     -0.92525      3.88620        -0.000395      0.001937     -0.002612
      9.03234      1.98411      1.25459         0.001384     -0.000234      0.000873
      1.38139     -3.86996      3.91800        -0.002261     -0.000543      0.001102
      2.70679     -3.84389      1.33810        -0.001884      0.000019      0.001758
      5.17975     -3.83484      2.57089        -0.000000     -0.002105     -0.000000
      6.46712     -3.82447     -0.02817         0.000000      0.000913      0.000000
      7.72939      1.97818      3.79389        -0.000412      0.000554     -0.000466
      8.97812     -3.86996      1.22378         0.002261     -0.000543     -0.001102
      7.81067     -0.89819      3.88358        -0.001095     -0.002423     -0.002487
      9.13175     -0.92525      1.25558         0.000395      0.001937      0.002612
      5.17975      7.85116      2.57089        -0.000000     -0.002002     -0.000000
      6.46712      7.85716     -0.02817        -0.000000     -0.000383     -0.000000
      7.65271     -3.84389      3.80369         0.001884      0.000019     -0.001758
      2.54884     -0.89819      1.25821         0.001095     -0.002423      0.002487
      1.32717      1.98411      3.88719        -0.001384     -0.000234     -0.000873
      2.63011      1.97818      1.34789         0.000412      0.000554      0.000466
      6.46712     -0.93946     -0.02817         0.000000      0.000578      0.000000
      7.05927      0.39461      1.85768         0.000690      0.000690      0.000500
      5.83355      3.49558      4.45075         0.000545     -0.000015      0.000247
      4.60368     -2.26004      0.66618        -0.000610     -0.000096     -0.000181
      3.34589     -5.43177      3.28944         0.000431     -0.000517      0.000720
      7.01362     -5.43177      1.85235        -0.000431     -0.000517     -0.000720
      5.75582     -2.26004      4.47560         0.000610     -0.000096      0.000181
     11.10634      0.69562      0.63025         0.000549      0.000802      0.000006
      3.29264      6.28539      3.18125         0.000259      0.000964     -0.000382
      7.06687      6.28539      1.96053        -0.000259      0.000964      0.000382
     -0.74683      0.69562      4.51153        -0.000549      0.000802     -0.000006
      4.52596      3.49558      0.69103        -0.000545     -0.000015     -0.000247
      3.30024      0.39461      3.28410        -0.000690      0.000690     -0.000500
      6.46712      4.89411     -0.02817        -0.000000     -0.001615     -0.000000
      6.46712     -6.73649     -0.02817         0.000000      0.001148      0.000000
      5.17975     -6.74412      2.57089         0.000000      0.001706      0.000000
      5.17975      4.88942      2.57089        -0.000000     -0.000641     -0.000000
      5.17975     -0.92987      2.57089        -0.000000     -0.000545     -0.000000
 -----------------------------------------------------------------------------------
    total drift:                               -0.000001     -0.010291     -0.000003
```

The levels, in eV, are:

```
on the mesh  k = 0.5000 0.5000 0.0000  spin 2  highest filled 3.3654  lowest empty 4.2660
on the mesh  k = 0.5000 0.5000 0.5000  spin 2  highest filled 3.2884  lowest empty 4.1711
at an edge   k = 0.0000 0.0000 0.0000  spin 1  highest filled 3.0994  lowest empty 5.3243
at an edge   k = 0.0000 -0.3333 0.3333  spin 1  highest filled 2.9804  lowest empty 5.2296
at an edge   k = 0.0000 0.0000 0.0000  spin 2  highest filled 3.0922  lowest empty 4.3542
at an edge   k = 0.0000 -0.3333 0.3333  spin 2  highest filled 3.0299  lowest empty 4.3124
```

The gap is 4.1711 − 3.3654 = 0.8057 eV.

At a target of 3.00 GPa the points were:

```
point 1
DAV:  36    -0.277998833101E+03   -0.17085E-06   -0.75592E-07  4400   0.131E-02
   1 F= -.27799883E+03 E0= -.27799883E+03  d E =-.127691E-64  mag=     2.0000
  in kB      28.83183    28.91892    28.86819     0.00000     0.00000    -0.02359
  largest force 176.7 meV/Å
point 2
DAV:  11    -0.278060654866E+03    0.12812E-05   -0.38452E-06  4824   0.202E-02
   1 F= -.27806065E+03 E0= -.27806065E+03  d E =-.909621E-57  mag=     2.0000
  in kB      25.06727    25.12499    24.60047     0.00000    -0.00000     0.22883
  largest force 107.6 meV/Å
point 3
DAV:  10    -0.278055347291E+03   -0.84673E-06   -0.16490E-06  3864   0.172E-02
   1 F= -.27805535E+03 E0= -.27805535E+03  d E =-.182016E-52  mag=     2.0000
  in kB      25.68118    25.68508    25.72118     0.00000     0.00000     0.00080
  largest force 6.1 meV/Å
```

The last point's cell, positions and forces are:

```
  volume of cell :      566.01
      direct lattice vectors                 reciprocal lattice vectors
    -2.547850485  0.000000000  5.144069707     0.001016829  0.000000000  0.194902244
     6.388565225 -8.633900242 -0.033329917     0.078467597 -0.057911255  0.038864891
     6.388565225  8.633900242 -0.033329917     0.078467597  0.057911255  0.038864891

 POSITION                                       TOTAL-FORCE (eV/Angst)
 -----------------------------------------------------------------------------------
      5.11464      1.92086      2.53870        -0.000000     -0.000199     -0.000000
      6.38857      1.90415     -0.03333        -0.000000     -0.003038      0.000000
      1.20540     -0.90707      3.84650         0.002957      0.000037     -0.002936
      8.91483      1.96309      1.23071         0.002161     -0.000497      0.002838
      1.36568     -3.82076      3.87783        -0.000418      0.000919      0.001220
      2.67143     -3.79821      1.32458        -0.000040      0.000879     -0.000795
      5.11464     -3.79286      2.53870        -0.000000      0.000431     -0.000000
      6.38857     -3.77836     -0.03333        -0.000000     -0.000132     -0.000000
      7.63069      1.94890      3.74176        -0.001003     -0.001115     -0.000774
      8.86360     -3.82076      1.19958         0.000418      0.000919     -0.001220
      7.71927     -0.89107      3.83985         0.000764     -0.000607     -0.004713
      9.02388     -0.90707      1.23091        -0.002957      0.000037      0.002936
      5.11464      7.75627      2.53870        -0.000000      0.006102     -0.000000
      6.38857      7.76372     -0.03333        -0.000000     -0.001164      0.000000
      7.55785     -3.79821      3.75283         0.000040      0.000879      0.000795
      2.51001     -0.89107      1.23756        -0.000764     -0.000607      0.004713
      1.31445      1.96309      3.84670        -0.002161     -0.000497     -0.002838
      2.59859      1.94890      1.33565         0.001003     -0.001115      0.000774
      6.38857     -0.92943     -0.03333        -0.000000     -0.000387      0.000000
      6.98305      0.40045      1.83743         0.000300      0.000561      0.000486
      5.76887      3.44217      4.40297         0.001095     -0.001019      0.000302
      4.53592     -2.24522      0.64962        -0.000652     -0.000729      0.000112
      3.29249     -5.35682      3.24839         0.000332     -0.000386      0.000864
      6.93679     -5.35682      1.82902        -0.000332     -0.000386     -0.000864
      5.69336     -2.24522      4.42779         0.000652     -0.000729     -0.000112
     10.96143      0.67843      0.60810         0.000326     -0.000259     -0.000791
      3.23951      6.22167      3.13836        -0.000069      0.001118     -0.000798
      6.98977      6.22167      1.93905         0.000069      0.001118      0.000798
     -0.73215      0.67843      4.46931        -0.000326     -0.000259      0.000791
      4.46041      3.44217      0.67444        -0.001095     -0.001019     -0.000302
      3.24623      0.40045      3.23998        -0.000300      0.000561     -0.000486
      6.38857      4.83588     -0.03333         0.000000      0.002404     -0.000000
      6.38857     -6.65493     -0.03333        -0.000000     -0.001530      0.000000
      5.11464     -6.66280      2.53870        -0.000000      0.002429     -0.000000
      5.11464      4.83066      2.53870        -0.000000     -0.001515      0.000000
      5.11464     -0.91946      2.53870         0.000000     -0.001203      0.000000
 -----------------------------------------------------------------------------------
    total drift:                               -0.000001     -0.010580     -0.000003
```

The levels, in eV, are:

```
on the mesh  k = 0.5000 0.5000 0.0000  spin 2  highest filled 3.6345  lowest empty 4.5240
on the mesh  k = 0.5000 0.5000 0.5000  spin 2  highest filled 3.5544  lowest empty 4.4239
at an edge   k = 0.0000 0.0000 0.0000  spin 1  highest filled 3.3501  lowest empty 5.5327
at an edge   k = 0.0000 -0.3333 0.3333  spin 1  highest filled 3.2279  lowest empty 5.4521
at an edge   k = 0.0000 0.0000 0.0000  spin 2  highest filled 3.3458  lowest empty 4.6442
at an edge   k = 0.0000 -0.3333 0.3333  spin 2  highest filled 3.2806  lowest empty 4.6034
```

The gap is 4.4239 − 3.6345 = 0.7894 eV.

At a target of 5.00 GPa the points were:

```
point 1
DAV:  37    -0.277494699015E+03   -0.47432E-06   -0.71628E-07  4344   0.147E-02
   1 F= -.27749470E+03 E0= -.27749470E+03  d E =-.925530E-19  mag=     2.0000
  in kB      50.66473    50.72182    50.68120     0.00000     0.00000    -0.04731
  largest force 232.2 meV/Å
point 2
DAV:  14    -0.277642647181E+03   -0.13136E-05   -0.87022E-07  3960   0.149E-02
   1 F= -.27764265E+03 E0= -.27764265E+03  d E =-.250719E-13  mag=     2.0000
  in kB      44.57962    44.67591    43.99862     0.00000     0.00000     0.36652
  largest force 126.1 meV/Å
point 3
DAV:  11    -0.277627522745E+03   -0.11463E-05   -0.86025E-07  3736   0.124E-02
   1 F= -.27762752E+03 E0= -.27762752E+03  d E =-.119100E-11  mag=     2.0000
  in kB      45.56813    45.59283    45.54825     0.00000     0.00000    -0.00988
  largest force 16.3 meV/Å
point 4
DAV:   7    -0.277621449708E+03   -0.64457E-06   -0.10551E-06  3648   0.201E-02
   1 F= -.27762145E+03 E0= -.27762145E+03  d E =-.106360E-11  mag=     2.0000
  in kB      45.97211    45.95563    45.88899     0.00000     0.00000     0.00266
  largest force 16.0 meV/Å
point 5
DAV:   7    -0.277624730922E+03   -0.76176E-06   -0.69139E-07  3256   0.157E-02
   1 F= -.27762473E+03 E0= -.27762473E+03  d E =-.250546E-11  mag=     2.0000
  in kB      45.67947    45.67969    45.61156     0.00000     0.00000     0.01309
  largest force 6.0 meV/Å
```

The last point's cell, positions and forces are:

```
  volume of cell :      548.52
      direct lattice vectors                 reciprocal lattice vectors
    -2.524848387  0.000000000  5.096193826     0.001186564 -0.000000000  0.196812745
     6.320610784 -8.539959233 -0.038106324     0.079343273 -0.058548289  0.039309677
     6.320610784  8.539959233 -0.038106324     0.079343273  0.058548289  0.039309677

 POSITION                                       TOTAL-FORCE (eV/Angst)
 -----------------------------------------------------------------------------------
      5.05819      1.90718      2.50999        -0.000000     -0.000544      0.000000
      6.32061      1.88446     -0.03811         0.000000      0.000213      0.000000
      1.18840     -0.88668      3.81778        -0.001118     -0.000246      0.001359
      8.81356      1.93994      1.20982         0.000405      0.000242     -0.000684
      1.35267     -3.77895      3.84290         0.000954     -0.001304     -0.001625
      2.64033     -3.76033      1.31139        -0.000209     -0.000158     -0.001246
      5.05819     -3.75383      2.50999        -0.000000     -0.000483      0.000000
      6.32061     -3.74206     -0.03811        -0.000000     -0.000782     -0.000000
      7.54611      1.92749      3.69249        -0.000367     -0.000943     -0.001621
      8.76370     -3.77895      1.17708        -0.000954     -0.001304      0.001625
      7.63842     -0.88566      3.79201        -0.000313     -0.001020     -0.000840
      8.92798     -0.88668      1.20220         0.001118     -0.000246     -0.001359
      5.05819      7.67267      2.50999         0.000000      0.006007      0.000000
      6.32061      7.67670     -0.03811         0.000000     -0.000030      0.000000
      7.47604     -3.76033      3.70859         0.000209     -0.000158      0.001246
      2.47795     -0.88566      1.22797         0.000313     -0.001020      0.000840
      1.30281      1.93994      3.81016        -0.000405      0.000242      0.000684
      2.57027      1.92749      1.32749         0.000367     -0.000943      0.001621
      6.32061     -0.92142     -0.03811         0.000000     -0.000122      0.000000
      6.91470      0.40672      1.81788        -0.000029     -0.000054     -0.000421
      5.71249      3.39633      4.36101         0.000154     -0.000054     -0.000244
      4.47790     -2.23214      0.63574         0.000268      0.000095     -0.000163
      3.24744     -5.29217      3.21131        -0.000077     -0.000026     -0.000058
      6.86894     -5.29217      1.80867         0.000077     -0.000026      0.000058
      5.63847     -2.23214      4.38424        -0.000268      0.000095      0.000163
     10.83678      0.66313      0.58659        -0.000200     -0.000289     -0.001207
      3.19323      6.16487      3.09786         0.000779     -0.000080     -0.000487
      6.92314      6.16487      1.92212        -0.000779     -0.000080      0.000487
     -0.72041      0.66313      4.43339         0.000200     -0.000289      0.001207
      4.40389      3.39633      0.65897        -0.000154     -0.000054      0.000244
      3.20167      0.40672      3.20211         0.000029     -0.000054      0.000421
      6.32061      4.78622     -0.03811        -0.000000      0.001054      0.000000
      6.32061     -6.58435     -0.03811         0.000000      0.002435      0.000000
      5.05819     -6.59191      2.50999         0.000000     -0.000159      0.000000
      5.05819      4.77895      2.50999        -0.000000      0.003817      0.000000
      5.05819     -0.90971      2.50999        -0.000000     -0.003731     -0.000000
 -----------------------------------------------------------------------------------
    total drift:                               -0.000001     -0.020203     -0.000003
```

The levels, in eV, are:

```
on the mesh  k = 0.5000 0.5000 0.0000  spin 2  highest filled 3.8846  lowest empty 4.7656
on the mesh  k = 0.5000 0.5000 0.5000  spin 2  highest filled 3.8011  lowest empty 4.6604
at an edge   k = 0.0000 0.0000 0.0000  spin 1  highest filled 3.5814  lowest empty 5.7240
at an edge   k = 0.0000 -0.3333 0.3333  spin 1  highest filled 3.4567  lowest empty 5.6561
at an edge   k = 0.0000 0.0000 0.0000  spin 2  highest filled 3.5819  lowest empty 4.9154
at an edge   k = 0.0000 -0.3333 0.3333  spin 2  highest filled 3.5137  lowest empty 4.8756
```

The gap is 4.6604 − 3.8846 = 0.7758 eV.

Together, the points are:

| pressure (GPa) | volume (Å³/atom) | energy (meV/atom) | a, b, c (Å) | space group | gap (eV) | cell's moment (μB) | largest atom's moment (μB) | Al–P (Å) | Cr–P (Å) | Fe–P (Å) | Ga–P (Å) | Li–P (Å) | Sc–P (Å) |
| --- | --- | --- | --- | --- | --- | --- | --- | --- | --- | --- | --- | --- | --- |
| 0.000 | 16.618 | 0.00 | 13.0231, 17.6039, 5.8353 | C2 | 0.815 | 2.00 | 3.54 | 2.3935 | 2.3613 | 2.3793 | 2.4220 | 2.5738 | 2.5080 |
| 1.012 | 16.287 | 1.00 | 12.9344, 17.4798, 5.8008 | C2 | 0.806 | 2.00 | 3.52 | 2.3859 | 2.3516 | 2.3708 | 2.4140 | 2.5536 | 2.4991 |
| 2.991 | 15.722 | 7.92 | 12.7773, 17.2678, 5.7405 | C2 | 0.789 | 2.00 | 3.49 | 2.3719 | 2.3343 | 2.3552 | 2.3993 | 2.5189 | 2.4833 |
| 5.000 | 15.237 | 19.88 | 12.6415, 17.0799, 5.6874 | C2 | 0.776 | 2.00 | 3.45 | 2.3589 | 2.3181 | 2.3408 | 2.3857 | 2.4886 | 2.4696 |

By 5.00 GPa the crystal's lengths have changed by -2.85% on average, and its mean bond lengths by -1.45% for Al–P, -1.83% for Cr–P, -1.62% for Fe–P, -1.50% for Ga–P, -3.31% for Li–P and -1.53% for Sc–P. The columns of bonds follow the same pairs of atoms at every pressure, those that at rest are within 1.2 times an atom's nearest distance and under 1 Å longer than the sum of the covalent radii, or else under 1.1 times that sum, counting only a cation's distances to anions.

The Birch–Murnaghan equation of third order is P = (3K/2)(x⁷ − x⁵)[1 + (3/4)(K′ − 4)(x² − 1)], with x = (V₀/V)^(1/3). With V₀ held at 16.618 Å³/atom, a fit to 4 points gives K = 48.2 ± 0.1 GPa and K′ = 4.08 ± 0.07, where the error bars are the standard errors of the fit. It returns the pressures 0.000 1.009 2.992 4.999 GPa, and misses none by more than 0.003. A single crystal under pressure has the same stress everywhere, so K should equal Reuss's bound from the elastic tensor, which is 47.7 GPa.

The parabola through the three points nearest to zero pressure gives the gap a slope of -9.9 ± 0.1 meV/GPa. Against the logarithm of the volume the slope, which is the gap's deformation potential, is +0.484 ± 0.004 eV. The error bar is the largest change as further points join the fit.

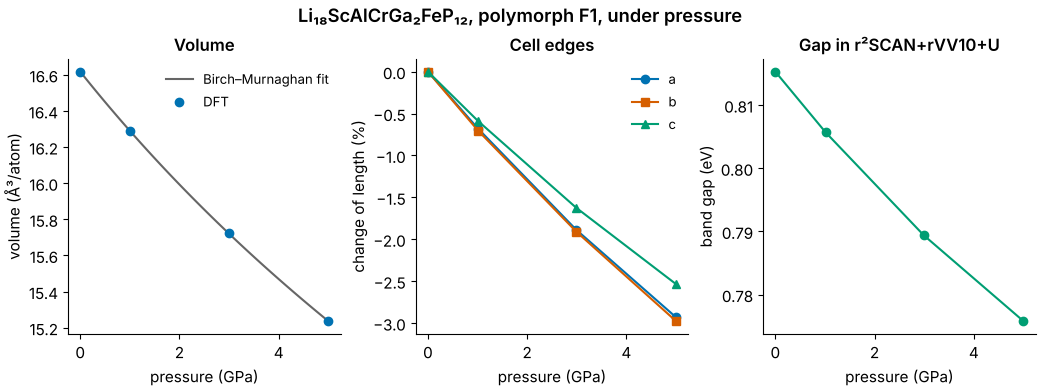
The volume of polymorph F1 against pressure (left), and the change in its cell's edges (middle) and its gap in DFT (right). That is the conventional C2 cell of these runs, whose a, b and c at rest are 13.02, 17.60 and 5.84 Å. At 5.00 GPa the volume is 8.3% smaller than at rest.

### As a strained film

The (1 1 0) planes are the lattice's most widely spaced, with the normal (0.75, 0.55, 0.37), and are the one orientation tried for a film. That plane is stretched or squeezed equally in all directions, as a substrate would hold it, with a positive misfit for a stretch, while the atoms, the thickness and the tilt of the cell's third axis relax. The cell is bulk crystal, with no surface or interface.

At a misfit of -2.0% the points were:

```
point 1
DAV:  32    -0.278155551276E+03   -0.46894E-06   -0.21765E-06  6040   0.158E-02
   1 F= -.27815555E+03 E0= -.27815555E+03  d E =-.416108E-55  mag=     2.0001
  in kB       7.64521    12.40708    19.24496    -9.78009    -4.84118    -7.66123
  largest force 148.4 meV/Å
point 2
DAV:  10    -0.278157688728E+03   -0.96995E-06   -0.37588E-06  6688   0.213E-02
   1 F= -.27815769E+03 E0= -.27815769E+03  d E =-.849565E-56  mag=     2.0000
  in kB       6.54359    12.01204    18.37408    -9.74155    -4.77661    -7.79911
  largest force 109.0 meV/Å
point 3
DAV:  10    -0.278160291864E+03    0.15950E-05   -0.10760E-06  5448   0.149E-02
   1 F= -.27816029E+03 E0= -.27816029E+03  d E =-.112381E-51  mag=     2.0000
  in kB       6.94494    12.25796    18.74318    -9.71113    -4.76504    -7.77906
  largest force 10.4 meV/Å
point 4
DAV:   7    -0.278160262049E+03   -0.17164E-05   -0.14747E-06  5200   0.172E-02
   1 F= -.27816026E+03 E0= -.27816026E+03  d E =-.127965E-50  mag=     2.0000
  in kB       6.98413    12.31374    18.76757    -9.71892    -4.77796    -7.77215
  largest force 16.3 meV/Å
point 5
DAV:   6    -0.278160301022E+03    0.16432E-05   -0.17626E-06  5048   0.205E-02
   1 F= -.27816030E+03 E0= -.27816030E+03  d E =-.742698E-50  mag=     2.0000
  in kB       6.95739    12.27916    18.72562    -9.69881    -4.76871    -7.77217
  largest force 4.8 meV/Å
```

The last point's cell, positions and forces are:

```
  volume of cell :      579.78
      direct lattice vectors                 reciprocal lattice vectors
    -2.537540598  0.000413876  5.124742348    -0.000852655 -0.001161576  0.194709659
     6.383725809 -8.624070007 -0.023493419     0.077589466 -0.058625779  0.038423528
     6.592286526  8.777935581  0.081234687     0.076229466  0.056323910  0.037740834

 POSITION                                       TOTAL-FORCE (eV/Angst)
 -----------------------------------------------------------------------------------
      5.24064      2.01351      2.61239         0.000155      0.000211     -0.001019
      3.97568      2.00045      5.15457         0.000562     -0.000065     -0.001485
      1.25832     -0.88215      3.84652         0.000173      0.000268     -0.000067
      9.09326      2.09260      1.33824        -0.000707      0.000374      0.000471
      1.36972     -3.81109      3.88521        -0.001109      0.001009      0.002529
      2.67726     -3.78420      1.31992        -0.001010      0.000895      0.001299
      5.16929     -3.74842      2.58364        -0.000146      0.000282     -0.000165
      3.90759     -3.73270      5.12207         0.001341     -0.000488      0.001459
      7.82552      2.07634      3.82036        -0.000265      0.000950     -0.000368
      8.96608     -3.73409      1.27674         0.001131     -0.000664     -0.000772
      7.85726     -0.78826      3.91422         0.000707     -0.000658     -0.000089
      9.15948     -0.80458      1.29042        -0.000359     -0.000032      0.000620
      5.30542      7.89736      2.64860         0.000173     -0.000513     -0.000423
      4.05123      7.90187      5.19123        -0.001677      0.000017     -0.000072
      7.68270     -3.71169      3.80288        -0.001533      0.000438      0.001241
      2.54730     -0.85190      1.28348         0.000264     -0.000427     -0.000627
      1.37653      2.01399      3.88845         0.000426     -0.000812      0.000137
      2.68426      2.01454      1.35907         0.000479      0.000136     -0.000596
      6.47155     -0.86057      0.02924        -0.000115     -0.000202      0.000060
      7.09597      0.48052      1.89936        -0.000044      0.000364      0.000159
      5.94492      3.56123      4.48071         0.000192      0.000045     -0.000710
      4.60145     -2.18743      0.69278         0.000574      0.000731      0.001019
      3.31072     -5.33781      3.25064        -0.001697      0.000685      0.000002
      6.98456     -5.32080      1.86047         0.001162      0.000394     -0.000803
      5.79446     -2.17440      4.47216        -0.000513     -0.000024     -0.000026
     11.16292      0.83465      0.72597         0.000311      0.000410     -0.000282
      3.40015      6.33347      3.20737        -0.000774      0.000195      0.000874
      7.17535      6.34876      2.03644        -0.000173     -0.000786     -0.000448
     -0.69220      0.69674      4.47342         0.000273     -0.000160      0.000475
      4.59888      3.54769      0.74448         0.000028     -0.000211      0.000698
      3.33339      0.47037      3.28160         0.000265     -0.000153     -0.000215
      6.54596      4.95264      0.06342         0.000942      0.002395     -0.001718
      6.40590     -6.62992     -0.00493        -0.000291      0.000605      0.003690
      5.14367     -6.63938      2.54226        -0.002034      0.000656     -0.000020
      5.27858      4.94532      2.61875         0.002105     -0.004004     -0.001535
      5.20738     -0.84882      2.58191         0.001183     -0.001860     -0.003293
 -----------------------------------------------------------------------------------
    total drift:                               -0.010824      0.031363      0.024491
```

The levels, in eV, are:

```
on the mesh  k = 0.5000 0.0000 0.5000  spin 2  highest filled 3.4478  lowest empty 4.3341
on the mesh  k = 0.5000 0.5000 0.5000  spin 2  highest filled 3.3699  lowest empty 4.2293
at an edge   k = 0.0000 0.0000 0.0000  spin 1  highest filled 3.2070  lowest empty 5.4198
at an edge   k = 0.0000 -0.3333 0.3333  spin 1  highest filled 3.0542  lowest empty 5.2586
at an edge   k = 0.0000 0.0000 0.0000  spin 2  highest filled 3.2036  lowest empty 4.4767
at an edge   k = 0.0000 -0.3333 0.3333  spin 2  highest filled 3.1359  lowest empty 4.4326
```

The gap is 4.2293 − 3.4478 = 0.7815 eV.

At a misfit of +2.0% the points were:

```
point 1
DAV:  29    -0.278160398704E+03   -0.96624E-06   -0.94276E-06  8112   0.262E-02
   1 F= -.27816040E+03 E0= -.27816040E+03  d E =-.570513E-20  mag=     2.0000
  in kB     -14.69164   -18.17420   -24.87161     7.95772     3.95075     6.62406
  largest force 264.5 meV/Å
point 2
DAV:  14    -0.278142322841E+03   -0.55825E-07   -0.15968E-06  6008   0.171E-02
   1 F= -.27814232E+03 E0= -.27814232E+03  d E =-.171339E-22  mag=     2.0000
  in kB     -10.33398   -14.66809   -21.24054     8.29667     4.20313     7.30492
  largest force 425.9 meV/Å
point 3
DAV:  11    -0.278175100057E+03   -0.16962E-05   -0.55362E-06  6560   0.226E-02
   1 F= -.27817510E+03 E0= -.27817510E+03  d E =-.273017E-20  mag=     2.0000
  in kB     -13.51336   -17.31492   -23.88132     7.96424     3.94611     6.74375
  largest force 63.0 meV/Å
point 4
DAV:  10    -0.278176204478E+03   -0.86331E-06   -0.11373E-06  4632   0.152E-02
   1 F= -.27817620E+03 E0= -.27817620E+03  d E =-.476258E-17  mag=     2.0000
  in kB     -13.20610   -17.34761   -23.67058     7.88181     3.94230     6.85400
  largest force 20.5 meV/Å
point 5
DAV:  10    -0.278176443773E+03   -0.88548E-06   -0.67765E-07  4224   0.154E-02
   1 F= -.27817644E+03 E0= -.27817644E+03  d E =-.265129E-15  mag=     2.0000
  in kB     -13.07784   -17.25845   -23.60788     7.91661     3.97682     6.86073
  largest force 15.0 meV/Å
point 6
DAV:   6    -0.278176501634E+03   -0.12590E-05   -0.91976E-06  7640   0.384E-02
   1 F= -.27817650E+03 E0= -.27817650E+03  d E =-.374923E-15  mag=     2.0000
  in kB     -13.10500   -17.27832   -23.63908     7.91931     3.95546     6.86710
  largest force 8.2 meV/Å
```

The last point's cell, positions and forces are:

```
  volume of cell :      617.23
      direct lattice vectors                 reciprocal lattice vectors
    -2.641959840 -0.000193974  5.333496386     0.002211254  0.001117789  0.188589658
     6.643794599 -8.976432180 -0.024695760     0.076245436 -0.055074627  0.037766351
     6.436966802  8.823732669 -0.127773913     0.077564953  0.057303024  0.038424064

 POSITION                                       TOTAL-FORCE (eV/Angst)
 -----------------------------------------------------------------------------------
      5.19849      1.90357      2.57316        -0.000562      0.000824     -0.000988
      6.51852      1.87935     -0.08065        -0.000822      0.001449     -0.000448
      1.23590     -0.99549      3.97608        -0.001492     -0.002283      0.000134
      9.11480      1.89321      1.20182        -0.000611      0.002115      0.001026
      1.40792     -3.97025      4.00162         0.004714     -0.002971     -0.001770
      2.77223     -3.95642      1.36814        -0.001286      0.001595     -0.000851
      5.27058     -3.98115      2.60367        -0.000747      0.000004      0.000644
      6.58198     -3.97265     -0.04717         0.000134     -0.000734     -0.001112
      7.75720      1.92122      3.82204         0.001161     -0.000411      0.002006
      9.13172     -4.07002      1.21143        -0.000006      0.001596      0.000644
      7.86965     -1.01090      3.90753         0.002000     -0.000930      0.002964
      9.22390     -1.07354      1.24149        -0.000723      0.002481     -0.000584
      5.13251      7.91798      2.53736        -0.000103      0.002208      0.000663
      6.44026      7.93492     -0.12038        -0.000973      0.002284     -0.001078
      7.75099     -4.02306      3.86868         0.002916      0.000176     -0.000336
      2.59549     -0.96395      1.27353        -0.000700     -0.001127     -0.001010
      1.28241      1.99154      3.94724        -0.000639     -0.005526     -0.006038
      2.61547      1.97802      1.34996        -0.001441      0.001473     -0.000474
      3.91430     -1.03380      5.25706         0.000004      0.000065      0.000012
      7.11367      0.29907      1.84140        -0.000839      0.000264      0.000395
      5.80166      3.49570      4.47613        -0.000440      0.000556     -0.000267
      4.68756     -2.35256      0.66418        -0.000026      0.000227      0.000318
      3.44640     -5.61343      3.37535         0.001087      0.001216     -0.005161
      7.13659     -5.63057      1.87406        -0.000547      0.000869      0.003257
      5.79080     -2.36448      4.53323         0.000187      0.000470      0.000285
     11.22292      0.58133      0.56248        -0.002158     -0.000233      0.003008
      3.25493      6.31177      3.20608        -0.000627     -0.000308      0.000214
      7.05004      6.29857      1.91238        -0.000137     -0.000236     -0.000280
     -0.82006      0.71993      4.59751         0.003072      0.000159     -0.003402
      4.53613      3.50703      0.66082         0.000069      0.000517      0.000359
      3.33689      0.30880      3.34229         0.000085      0.000149     -0.000156
      3.84269      4.90517      5.22265         0.000581      0.000597     -0.000009
      3.97886     -6.93301      5.28854        -0.001434     -0.001442      0.004429
      5.29401     -6.94134      2.63623        -0.000916     -0.003151      0.007200
      5.16173      4.90393      2.56348        -0.002038      0.001401     -0.001115
      5.23077     -1.02415      2.59986         0.003257     -0.003346     -0.002480
 -----------------------------------------------------------------------------------
    total drift:                                0.013855     -0.009195     -0.009668
```

The levels, in eV, are:

```
on the mesh  k = 0.5000 0.5000 0.0000  spin 2  highest filled 3.0148  lowest empty 3.9226
on the mesh  k = 0.5000 0.5000 0.5000  spin 2  highest filled 2.9434  lowest empty 3.8536
at an edge   k = 0.0000 0.0000 0.0000  spin 1  highest filled 2.7943  lowest empty 5.0152
at an edge   k = 0.0000 -0.3333 0.3333  spin 1  highest filled 2.6611  lowest empty 4.9470
at an edge   k = 0.0000 0.0000 0.0000  spin 2  highest filled 2.7374  lowest empty 3.9293
at an edge   k = 0.0000 -0.3333 0.3333  spin 2  highest filled 2.6765  lowest empty 3.8885
```

The gap is 3.8536 − 3.0148 = 0.8388 eV.

The stress that the unstrained cell keeps does work on any strain, which would favour one sign. So the strain energy is the energy less V₀ σ₀:ε, where ε is the whole strain of the relaxed cell. Together, the points are:

| misfit (%) | energy (meV/atom) | strain energy (meV/atom) | from the elastic tensor (meV/atom) | mean tension in the plane (GPa) | strain along the normal (%) | space group | gap (eV) | cell's moment (μB) | largest atom's moment (μB) |
| --- | --- | --- | --- | --- | --- | --- | --- | --- | --- |
| -2.0 | 5.01 | 5.02 | 4.80 | -2.513 | 0.91 | P1 | 0.781 | 2.00 | 3.50 |
| 0.0 | 0.00 | 0.00 | 0.00 | 0.000 | 0.00 | C2 | 0.815 | 2.00 | 3.54 |
| 2.0 | 4.56 | 4.54 | 4.80 | 2.121 | -0.83 | P1 | 0.839 | 2.00 | 3.58 |

The elastic tensor gives this plane a biaxial modulus M of 115.8 GPa, an energy of M e² per volume, and a strain along the normal of -0.44 e. The strain energies depart from that as the response stops being linear.

A strain can split a band edge or change which band it is, so the gap's slope is given for each side, from the unstrained point and the nearest other. For each 1% by which the misfit rises it is +17 meV when squeezed and +12 meV when stretched.

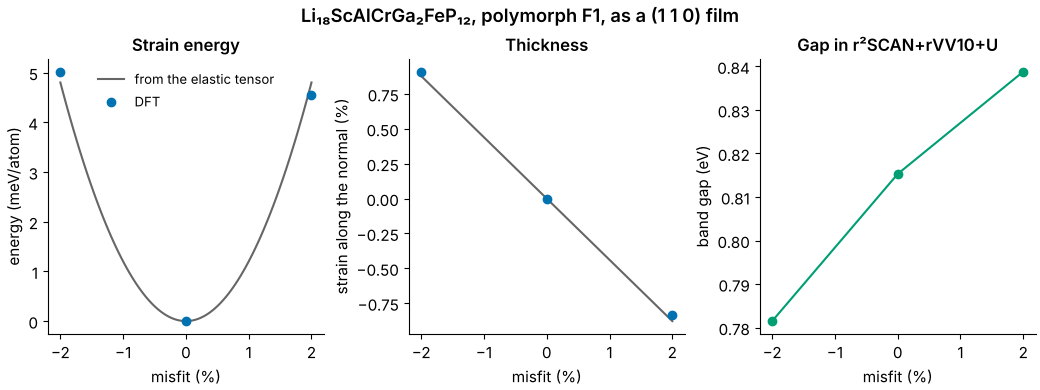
The strain energy of polymorph F1 when its (1 1 0) plane is stretched or squeezed equally in all directions (left), and its strain along the normal (middle) and its gap in DFT (right). The grey lines are what the elastic tensor predicts.

### How far to trust it

The error bars are those of the fits, and leave out the functional's error and the effect of temperature. These runs follow this polymorph alone, in its own cell and symmetry, so they would miss most transitions. These gaps are those of r²SCAN+rVV10+U, which are usually too small, so their changes mean more than their sizes.

Further known sources of error: the PAW files or their frozen cores.
